# Raman spectrum: LiAgH2O2, polymorph S2

The nominal charges in LiAgH2O2 are Li +1, Ag +1, H +1 and O -2.

## The Raman tensors

A vibration scatters light if it changes the polarisability. The modes are from r²SCAN+rVV10. Third-order perturbation theory in r²SCAN, in our DFT code, gives how a shift of each atom changes the cell's polarisability. It bounds its own error by the change between its k-meshes and by a sum rule.

It returned these slopes of the polarisability in Å², for a shift of each atom along each axis, and 0.17 Å² as the bound on any one's error. They were then made to sum to zero over the atoms, and averaged over the symmetry.

| Atom | Shift | xx | yy | zz | yz | xz | xy |
| --- | --- | --- | --- | --- | --- | --- | --- |
| H1 | x | 0.9227 | -0.4772 | 0.7729 | -0.4117 | 0.7095 | 0.0923 |
| H1 | y | 0.5732 | 0.3990 | 1.4607 | -0.6019 | -0.3762 | 0.0316 |
| H1 | z | -1.7765 | -2.1303 | -4.6358 | 1.2684 | 1.3361 | -0.4896 |
| H2 | x | -0.9227 | 0.4772 | -0.7729 | -0.4117 | -0.7095 | 0.0923 |
| H2 | y | 0.5732 | 0.3990 | 1.4607 | 0.6019 | -0.3762 | -0.0316 |
| H2 | z | 1.7765 | 2.1303 | 4.6358 | 1.2684 | -1.3361 | -0.4896 |
| H3 | x | -0.9227 | 0.4772 | -0.7729 | 0.4117 | -0.7095 | -0.0923 |
| H3 | y | -0.5732 | -0.3990 | -1.4607 | 0.6019 | 0.3762 | -0.0316 |
| H3 | z | 1.7765 | 2.1303 | 4.6358 | -1.2684 | -1.3361 | 0.4896 |
| H4 | x | 0.9227 | -0.4772 | 0.7729 | 0.4117 | 0.7095 | -0.0923 |
| H4 | y | -0.5732 | -0.3990 | -1.4607 | -0.6019 | 0.3762 | 0.0316 |
| H4 | z | -1.7765 | -2.1303 | -4.6358 | -1.2684 | 1.3361 | 0.4896 |
| H5 | x | 0.5284 | -0.2765 | -0.5888 | -0.1487 | 0.4351 | -0.7727 |
| H5 | y | 1.1299 | 6.0098 | 1.2926 | 0.1471 | -0.0164 | 1.1264 |
| H5 | z | 0.1127 | -0.6588 | -0.6165 | -0.2793 | -0.0177 | -0.2177 |
| H6 | x | -0.5284 | 0.2765 | 0.5888 | -0.1487 | -0.4351 | -0.7727 |
| H6 | y | 1.1299 | 6.0098 | 1.2926 | -0.1471 | -0.0164 | -1.1264 |
| H6 | z | -0.1127 | 0.6588 | 0.6165 | -0.2793 | 0.0177 | -0.2177 |
| H7 | x | 0.5284 | -0.2765 | -0.5888 | 0.1487 | 0.4351 | 0.7727 |
| H7 | y | -1.1299 | -6.0098 | -1.2926 | 0.1471 | 0.0164 | 1.1264 |
| H7 | z | 0.1127 | -0.6588 | -0.6165 | 0.2793 | -0.0177 | 0.2177 |
| H8 | x | -0.5284 | 0.2765 | 0.5888 | 0.1487 | -0.4351 | 0.7727 |
| H8 | y | -1.1299 | -6.0098 | -1.2926 | -0.1471 | 0.0164 | -1.1264 |
| H8 | z | -0.1127 | 0.6588 | 0.6165 | 0.2793 | 0.0177 | 0.2177 |
| Li1 | x | -0.7872 | -1.7641 | -1.0745 | -0.0120 | -0.3285 | 0.1818 |
| Li1 | y | 0.4032 | 0.6703 | 0.0835 | 0.2025 | -0.0629 | 0.2068 |
| Li1 | z | -0.8867 | -0.5167 | -0.3711 | 0.2880 | 0.3593 | -0.1358 |
| Li2 | x | 0.7872 | 1.7641 | 1.0745 | -0.0120 | 0.3285 | 0.1818 |
| Li2 | y | 0.4032 | 0.6703 | 0.0835 | -0.2025 | -0.0629 | -0.2068 |
| Li2 | z | 0.8867 | 0.5167 | 0.3711 | 0.2880 | -0.3593 | -0.1358 |
| Li3 | x | -0.7872 | -1.7641 | -1.0745 | 0.0120 | -0.3285 | -0.1818 |
| Li3 | y | -0.4032 | -0.6703 | -0.0835 | 0.2025 | 0.0629 | 0.2068 |
| Li3 | z | -0.8867 | -0.5167 | -0.3711 | -0.2880 | 0.3593 | 0.1358 |
| Li4 | x | 0.7872 | 1.7641 | 1.0745 | 0.0120 | 0.3285 | -0.1818 |
| Li4 | y | -0.4032 | -0.6703 | -0.0835 | -0.2025 | 0.0629 | -0.2068 |
| Li4 | z | 0.8867 | 0.5167 | 0.3711 | -0.2880 | -0.3593 | 0.1358 |
| O1 | x | -7.6572 | -1.4848 | -2.8677 | 0.0300 | -1.4266 | -0.7227 |
| O1 | y | 0.6901 | 5.6080 | 0.6304 | 0.0625 | -0.2914 | 1.7528 |
| O1 | z | -2.1441 | -1.6682 | -2.7312 | -0.4098 | 0.1221 | -0.3523 |
| O2 | x | 7.6572 | 1.4848 | 2.8677 | 0.0300 | 1.4266 | -0.7227 |
| O2 | y | 0.6901 | 5.6080 | 0.6304 | -0.0625 | -0.2914 | -1.7528 |
| O2 | z | 2.1441 | 1.6682 | 2.7312 | -0.4098 | -0.1221 | -0.3523 |
| O3 | x | 5.3922 | 0.9852 | 0.3015 | -0.5991 | 0.3219 | -0.5306 |
| O3 | y | 0.2549 | 1.6164 | 1.2869 | 0.5826 | -0.5867 | -0.2473 |
| O3 | z | 2.7669 | 2.3179 | 5.4657 | 0.5837 | -1.5167 | -0.6212 |
| O4 | x | -5.3922 | -0.9852 | -0.3015 | -0.5991 | -0.3219 | -0.5306 |
| O4 | y | 0.2549 | 1.6164 | 1.2869 | -0.5826 | -0.5867 | 0.2473 |
| O4 | z | -2.7669 | -2.3179 | -5.4657 | 0.5837 | 1.5167 | -0.6212 |
| O5 | x | -7.6572 | -1.4848 | -2.8677 | -0.0300 | -1.4266 | 0.7227 |
| O5 | y | -0.6901 | -5.6080 | -0.6304 | 0.0625 | 0.2914 | 1.7528 |
| O5 | z | -2.1441 | -1.6682 | -2.7312 | 0.4098 | 0.1221 | 0.3523 |
| O6 | x | 7.6572 | 1.4848 | 2.8677 | -0.0300 | 1.4266 | 0.7227 |
| O6 | y | -0.6901 | -5.6080 | -0.6304 | -0.0625 | 0.2914 | -1.7528 |
| O6 | z | 2.1441 | 1.6682 | 2.7312 | 0.4098 | -0.1221 | 0.3523 |
| O7 | x | -5.3922 | -0.9852 | -0.3015 | 0.5991 | -0.3219 | 0.5306 |
| O7 | y | -0.2549 | -1.6164 | -1.2869 | -0.5826 | 0.5867 | 0.2473 |
| O7 | z | -2.7669 | -2.3179 | -5.4657 | -0.5837 | 1.5167 | 0.6212 |
| O8 | x | 5.3922 | 0.9852 | 0.3015 | 0.5991 | 0.3219 | 0.5306 |
| O8 | y | -0.2549 | -1.6164 | -1.2869 | 0.5826 | 0.5867 | -0.2473 |
| O8 | z | 2.7669 | 2.3179 | 5.4657 | -0.5837 | -1.5167 | 0.6212 |
| Ag1 | x | 0.1327 | 4.1924 | 1.2489 | 0.1746 | -0.8206 | 0.3676 |
| Ag1 | y | 0.2885 | -0.3826 | -0.5387 | 0.2150 | 0.4209 | 0.5589 |
| Ag1 | z | 0.0664 | 1.9483 | 0.2797 | 0.1043 | -0.6779 | 0.2039 |
| Ag2 | x | -0.1327 | -4.1924 | -1.2489 | 0.1746 | 0.8206 | 0.3676 |
| Ag2 | y | 0.2885 | -0.3826 | -0.5387 | -0.2150 | 0.4209 | -0.5589 |
| Ag2 | z | -0.0664 | -1.9483 | -0.2797 | 0.1043 | 0.6779 | 0.2039 |
| Ag3 | x | 0.1327 | 4.1924 | 1.2489 | -0.1746 | -0.8206 | -0.3676 |
| Ag3 | y | -0.2885 | 0.3826 | 0.5387 | 0.2150 | -0.4209 | 0.5589 |
| Ag3 | z | 0.0664 | 1.9483 | 0.2797 | -0.1043 | -0.6779 | -0.2039 |
| Ag4 | x | -0.1327 | -4.1924 | -1.2489 | -0.1746 | 0.8206 | -0.3676 |
| Ag4 | y | -0.2885 | 0.3826 | 0.5387 | -0.2150 | -0.4209 | -0.5589 |
| Ag4 | z | -0.0664 | -1.9483 | -0.2797 | -0.1043 | 0.6779 | -0.2039 |

Summing over the atoms with a mode's eigenvector, over the roots of the masses, gives its Raman tensor, in Å²/√amu. A degenerate mode has one for each partner.

| cm⁻¹ | Symmetry | xx | yy | zz | yz | xz | xy |
| --- | --- | --- | --- | --- | --- | --- | --- |
| 62.4 | Ag | -0.053 | 0.021 | -0.070 | 0.000 | 0.017 | 0.000 |
| 76.8 | Ag | 0.004 | -0.008 | 0.176 | 0.000 | -0.008 | 0.000 |
| 84.3 | Bg | 0.000 | 0.000 | 0.000 | 0.023 | 0.000 | -0.002 |
| 85.9 | Ag | 0.323 | 0.883 | 0.706 | 0.000 | -0.095 | 0.000 |
| 94.1 | Bg | 0.000 | 0.000 | 0.000 | 0.044 | 0.000 | 0.005 |
| 120.1 | Bg | 0.000 | 0.000 | 0.000 | 0.004 | 0.000 | 0.086 |
| 130.4 | Bg | 0.000 | 0.000 | 0.000 | -0.092 | 0.000 | 0.103 |
| 136.7 | Ag | 0.208 | -0.005 | -0.645 | 0.000 | 0.133 | 0.000 |
| 179.7 | Ag | 0.100 | -0.370 | 0.209 | 0.000 | 0.060 | 0.000 |
| 211.7 | Bg | 0.000 | 0.000 | 0.000 | -0.037 | 0.000 | 0.081 |
| 272.8 | Ag | -0.210 | -0.370 | -0.203 | 0.000 | 0.045 | 0.000 |
| 273.4 | Bg | 0.000 | 0.000 | 0.000 | -0.217 | 0.000 | -0.049 |
| 297.3 | Ag | 0.699 | 1.090 | 0.635 | 0.000 | 0.143 | 0.000 |
| 335.2 | Bg | 0.000 | 0.000 | 0.000 | -0.273 | 0.000 | -0.027 |
| 381.7 | Bg | 0.000 | 0.000 | 0.000 | 0.006 | 0.000 | 0.164 |
| 390.2 | Ag | 0.339 | 0.082 | 0.161 | 0.000 | 0.175 | 0.000 |
| 424.6 | Bg | 0.000 | 0.000 | 0.000 | 0.112 | 0.000 | 0.069 |
| 432.6 | Ag | 2.944 | -0.165 | 0.887 | 0.000 | 0.401 | 0.000 |
| 472.5 | Bg | 0.000 | 0.000 | 0.000 | -0.207 | 0.000 | -0.163 |
| 473.7 | Ag | -2.129 | -0.199 | -0.367 | 0.000 | -0.043 | 0.000 |
| 478.0 | Ag | -3.562 | -0.807 | -0.929 | 0.000 | -1.101 | 0.000 |
| 479.5 | Bg | 0.000 | 0.000 | 0.000 | 0.024 | 0.000 | -0.295 |
| 534.7 | Ag | 0.871 | 0.916 | 0.578 | 0.000 | 0.052 | 0.000 |
| 578.0 | Bg | 0.000 | 0.000 | 0.000 | -0.033 | 0.000 | 0.358 |
| 682.6 | Ag | 0.299 | 0.429 | 0.637 | 0.000 | -0.242 | 0.000 |
| 684.2 | Bg | 0.000 | 0.000 | 0.000 | 0.216 | 0.000 | 0.286 |
| 884.2 | Ag | 0.216 | 0.990 | 0.749 | 0.000 | -1.571 | 0.000 |
| 899.3 | Bg | 0.000 | 0.000 | 0.000 | 0.148 | 0.000 | 1.024 |
| 927.7 | Ag | 0.006 | -0.899 | -1.455 | 0.000 | -0.054 | 0.000 |
| 971.3 | Bg | 0.000 | 0.000 | 0.000 | 0.820 | 0.000 | 0.799 |
| 1056.0 | Ag | 0.320 | 3.726 | 2.518 | 0.000 | -1.547 | 0.000 |
| 1075.5 | Bg | 0.000 | 0.000 | 0.000 | 0.069 | 0.000 | 1.536 |
| 3381.1 | Ag | -2.689 | -12.374 | -3.442 | 0.000 | 0.215 | 0.000 |
| 3394.3 | Bg | 0.000 | 0.000 | 0.000 | 0.251 | 0.000 | 2.090 |
| 3635.8 | Ag | -3.813 | -2.544 | -9.671 | 0.000 | 2.318 | 0.000 |
| 3639.4 | Bg | 0.000 | 0.000 | 0.000 | -2.891 | 0.000 | 0.984 |

## The lines of a powder

A powder sees only a tensor's mean a and its anisotropy γ, summed in squares over any partners. The activity, here for each primitive cell, is 45a² + 7γ², and the depolarisation ratio is 3γ²/(45a² + 4γ²), which is 0.75 unless the mode keeps the whole symmetry. For the strongest line, at 86 cm⁻¹ (Ag), a² = 0.4066 and γ² = 0.2729 Å⁴/amu, so 45a² + 7γ² = 20.21. A line's area is the activity times (ν₀ − ν)⁴ (n + 1)/ν, where ν₀ is the laser's 18,797 cm⁻¹ and n is the mode's occupation, here 1.963 at 300 K. As the share of the light that is sent straight back, this line's is 226 × 10⁻⁹ per cm and steradian.

| cm⁻¹ | Symmetry | a² | γ² | Activity (Å⁴/amu) | Depolarisation | Area (strongest = 100) | Kinetic energy and motion |
| --- | --- | --- | --- | --- | --- | --- | --- |
| 62.4 | Ag | 0.0011 | 0.0078 | 0.106 | 0.28 | 0.9 | Ag 96% |
| 76.8 | Ag | 0.0033 | 0.0319 | 0.370 | 0.35 | 2.2 | Ag 97% |
| 84.3 | Bg | 0 | 0.0016 | 0.0115 | 0.75 | 0.1 | Ag 98% |
| 85.9 | Ag | 0.407 | 0.273 | 20.2 | 0.04 | 100.0 | Ag 70%, O 27% |
| 94.1 | Bg | 0 | 0.0059 | 0.0413 | 0.75 | 0.2 | Ag 82%, O 17% |
| 120.1 | Bg | 0 | 0.0221 | 0.154 | 0.75 | 0.4 | Ag 87% |
| 130.4 | Bg | 0 | 0.0572 | 0.400 | 0.75 | 0.9 | O 75%; shifts OH groups |
| 136.7 | Ag | 0.0217 | 0.644 | 5.48 | 0.54 | 11.8 | O 67%, Li 17%; shifts OH groups |
| 179.7 | Ag | 0.0004 | 0.294 | 2.08 | 0.74 | 2.8 | O 82%; shifts OH groups |
| 211.7 | Bg | 0 | 0.0237 | 0.166 | 0.75 | 0.2 | O 81%; shifts OH groups |
| 272.8 | Ag | 0.0681 | 0.0328 | 3.30 | 0.03 | 2.3 | O 86%; shifts OH groups |
| 273.4 | Bg | 0 | 0.149 | 1.04 | 0.75 | 0.7 | O 77%; shifts OH groups |
| 297.3 | Ag | 0.653 | 0.243 | 31.1 | 0.02 | 18.8 | O 75%, Li 17%; shifts OH groups |
| 335.2 | Bg | 0 | 0.225 | 1.58 | 0.75 | 0.8 | O 82%; shifts OH groups |
| 381.7 | Bg | 0 | 0.0807 | 0.565 | 0.75 | 0.2 | Li 74%, O 24% |
| 390.2 | Ag | 0.0377 | 0.144 | 2.71 | 0.19 | 1.1 | Li 75%, O 23% |
| 424.6 | Bg | 0 | 0.0519 | 0.364 | 0.75 | 0.1 | O 85%; shifts OH groups, stretching Ag–O |
| 432.6 | Ag | 1.49 | 7.98 | 123 | 0.24 | 43.3 | Li 47%, O 45% |
| 472.5 | Bg | 0 | 0.208 | 1.46 | 0.75 | 0.5 | O 47%, Li 41% |
| 473.7 | Ag | 0.807 | 3.43 | 60.4 | 0.21 | 18.7 | O 83%; shifts OH groups, stretching Ag–O |
| 478.0 | Ag | 3.12 | 10.9 | 217 | 0.18 | 66.4 | O 58%, Li 37%; shifts OH groups, stretching Ag–O |
| 479.5 | Bg | 0 | 0.262 | 1.84 | 0.75 | 0.6 | O 53%, Li 35%; stretches Ag–O |
| 534.7 | Ag | 0.621 | 0.109 | 28.7 | 0.01 | 7.6 | Li 78%, O 19% |
| 578.0 | Bg | 0 | 0.388 | 2.72 | 0.75 | 0.6 | Li 77%, O 21% |
| 682.6 | Ag | 0.207 | 0.262 | 11.1 | 0.08 | 2.1 | H 91%; turns OH groups |
| 684.2 | Bg | 0 | 0.385 | 2.70 | 0.75 | 0.5 | H 83%; turns OH groups |
| 884.2 | Ag | 0.425 | 7.87 | 74.2 | 0.47 | 10.3 | H 96%; turns OH groups |
| 899.3 | Bg | 0 | 3.21 | 22.5 | 0.75 | 3.0 | H 95%; turns OH groups |
| 927.7 | Ag | 0.613 | 1.64 | 39.1 | 0.14 | 5.1 | H 95%; turns OH groups |
| 971.3 | Bg | 0 | 3.93 | 27.5 | 0.75 | 3.4 | H 97%; turns OH groups |
| 1056.0 | Ag | 4.79 | 16.1 | 328 | 0.17 | 36.3 | H 94%; turns OH groups |
| 1075.5 | Bg | 0 | 7.09 | 49.6 | 0.75 | 5.4 | H 95%; turns OH groups |
| 3381.1 | Ag | 38.1 | 87.2 | 2323 | 0.13 | 45.4 | H 94%; stretches O–H |
| 3394.3 | Bg | 0 | 13.3 | 93.1 | 0.75 | 1.8 | H 94%; stretches O–H |
| 3635.8 | Ag | 28.5 | 59.5 | 1701 | 0.12 | 28.9 | H 94%; stretches O–H |
| 3639.4 | Bg | 0 | 28.0 | 196 | 0.75 | 3.3 | H 94%; stretches O–H |

The Raman tensors are static ones, which hold for a laser well below the crystal's electronic transitions. On its k-mesh, r²SCAN+rVV10 gives a gap of 1.98 eV and a smallest direct gap of 2.28 eV. The r²SCAN run for the field gives a gap of 2.01 eV on its own mesh. HSE06 gives 3.01 eV, on the mesh of its run in a field. The laser's 2.33 eV lies within the range of these gaps, so the light may be absorbed, and the scattering may be resonant or nearly so.

These gaps are only a guide to where absorption starts, since semilocal functionals tend to make gaps too small, a k-mesh can miss the band edges, and excitons are left out. The modes' frequencies and symmetries don't depend on the laser, but the strengths are those of scattering far from resonance, and a spectrum measured with this laser may have different ones.

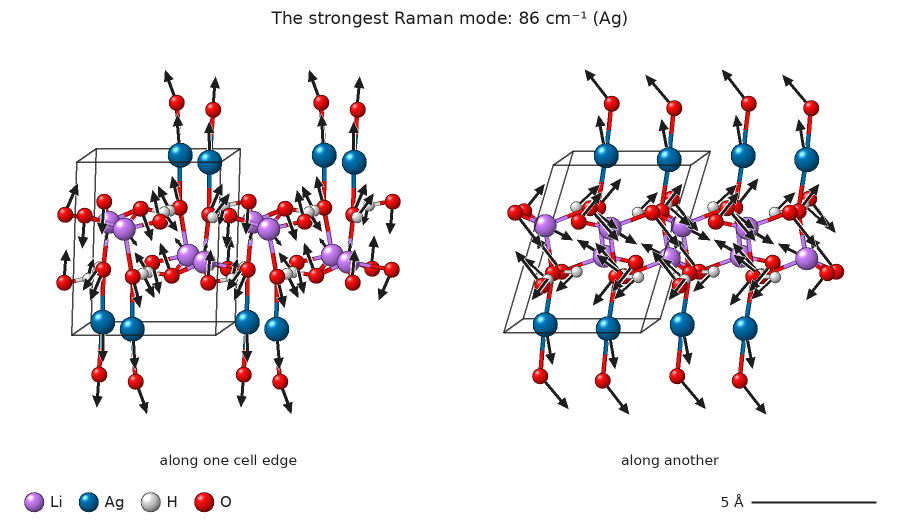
The strongest Raman mode of polymorph S2 of LiAgH2O2, at 86 cm⁻¹ (Ag). Its kinetic energy and motion: Ag 70%, O 27%. The arrows give the atoms' displacements, much enlarged and seen along two edges of the cell. Those under 15% of the largest are left out.

With each line a Lorentzian of 6 cm⁻¹, an assumed width, the spectrum's peaks are as follows, in % of the tallest.

| cm⁻¹ | Height |
| --- | --- |
| 64 | 2.7 |
| 86 | 100.0 |
| 120 | 1.7 |
| 137 | 12.4 |
| 180 | 3.0 |
| 212 | 0.3 |
| 273 | 3.3 |
| 297 | 18.9 |
| 335 | 1.0 |
| 383 | 0.7 |
| 390 | 1.5 |
| 433 | 43.6 |
| 478 | 73.2 |
| 535 | 7.8 |
| 578 | 0.8 |
| 683 | 2.6 |
| 884 | 10.4 |
| 899 | 3.5 |
| 928 | 5.2 |
| 971 | 3.5 |
| 1056 | 36.3 |
| 1076 | 6.2 |
| 3381 | 45.3 |
| 3636 | 30.2 |

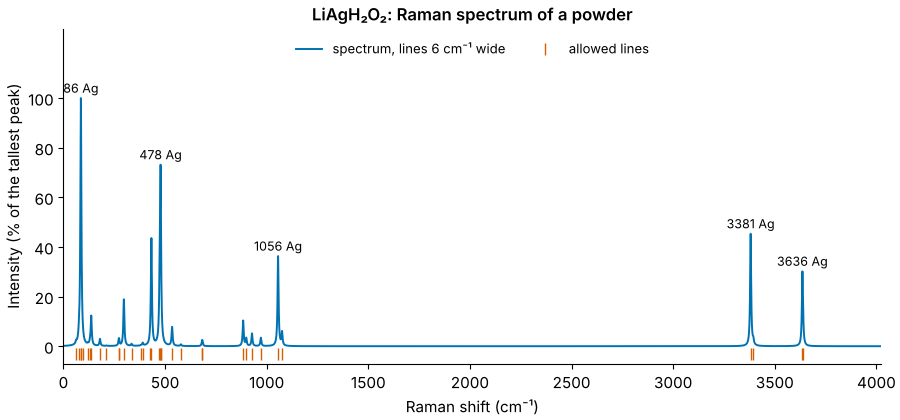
The Stokes Raman spectrum of a powder of polymorph S2 of LiAgH2O2, for a laser at 532 nm and 300 K, with resonance left out, with an assumed width of 6 cm⁻¹. The ticks mark every real line that symmetry allows.

## Error bars

The program's bound of 0.17 Å² is 2% of the largest slope, 7.66 Å². An area goes as a slope's square, so the strongest lines' areas are within about 5%, and weak lines' less well.

The error bars are numerical, and rounded up. They leave out the functional's own error, which is usually the larger, and all effects of temperature.

```
Our DFT code, r²SCAN, the Raman tensors by third-order perturbation theory: 24 atoms (P2_1/c at rest), 5×4×4 k-points, 500 eV, 16.9 min on 60 CPU threads (Intel(R) Xeon(R) Processor @ 2.50GHz)
```

## Limits

The polarisability is the static one. Widths are assumed, and overtones and longitudinal lines are left out.
